# The electronic structure of Sr5Ti9Hg3PbO27, state by state (part 1 of 2)

The nominal charges in Sr5Ti9Hg3PbO27 are Sr +2, Ti +4, Hg +2, Pb +2 and O -2. A search with a learned interatomic potential found its low states, of which a few were chosen to stand for the rest. The states were relaxed in DFT (VASP 6.6.1, r²SCAN+rVV10, PAW, a cutoff of 600 eV, no spin-orbit coupling and no U), keeping their symmetry. They were picked by the potential's energies, as the lowest states of the close polymorphs and of some unlike ones, with samples of the orderings, so some low states are left out. The relaxations used a coarser k-mesh than the final energies and bands. A structure is given by its space group, its conventional cell in Å and degrees, and one atom of each site, with its Wyckoff position and fractional coordinates. Wave vectors and meshes refer to the primitive cell that was calculated, which isn't always the one printed. An atom's neighbours are those within 1.2 times the distance of its nearest, with each distance scaled by the two atoms' covalent radii, and any within the sum of those radii.

F1-1, one ordering of polymorph F1, has 45 atoms in the cell that was calculated.
Its relaxation, from the learned potential's structure, with the volume in Å³/atom, the pressure in GPa, the largest force in eV/Å and the energy in meV/atom above the last step's:
11.691 +1.57 0.200 +0.94
11.759 +0.03 0.039 0.00
Relaxed:
P1; a 5.466, b 9.512, c 11.684, α 66.4, β 90.0, γ 73.5
Sr 0.673 0.162 0.950
Sr 0.004 0.499 0.837
Sr 0.334 0.833 0.730
Sr 0.669 0.167 0.619
Sr 0.342 0.824 0.058
Ti 0.507 0.496 0.672
Ti 0.825 0.826 0.558
Ti 0.182 0.152 0.452
Ti 0.510 0.489 0.341
Ti 0.832 0.824 0.233
Ti 0.181 0.157 0.119
Ti 0.506 0.492 0.007
Ti 0.842 0.827 0.898
Ti 0.170 0.163 0.785
Hg 0.003 0.494 0.507
Hg 0.333 0.822 0.395
Hg 0.680 0.153 0.283
Pb 0.016 0.483 0.175
O 0.951 0.031 0.178
O 0.841 0.346 0.728
O 0.156 0.160 0.947
O 0.339 0.334 0.040
O 0.130 0.638 0.597
O 0.484 0.513 0.825
O 0.659 0.675 0.942
O 0.528 0.029 0.503
O 0.854 0.830 0.716
O 0.985 0.009 0.827
O 0.796 0.298 0.377
O 0.142 0.162 0.608
O 0.358 0.322 0.726
O 0.192 0.703 0.286
O 0.578 0.485 0.501
O 0.607 0.694 0.608
O 0.478 0.988 0.155
O 0.755 0.844 0.384
O 0.068 0.967 0.493
O 0.836 0.348 0.047
O 0.230 0.183 0.273
O 0.264 0.373 0.397
O 0.165 0.674 0.938
O 0.464 0.510 0.164
O 0.708 0.649 0.270
O 0.493 0.998 0.831
O 0.853 0.845 0.054
Sr has 10 to 12 O at 2.49–3.01 Å (uncounted ones from 2.99); Ti has 6 O at 1.84–2.12 Å; Hg has 4 or 5 O at 2.27–2.68 Å (uncounted ones from 2.75); Pb has 11 O at 2.51–3.00 Å.
By those neighbours, the Sr polyhedra share corners and faces with one another and form sheets; the Ti polyhedra share corners with one another and form a three-dimensional network; the Hg polyhedra share corners with one another and form isolated groups; the Pb polyhedra share corners with one another and form chains. All the bonds between cations and anions together form a three-dimensional network.

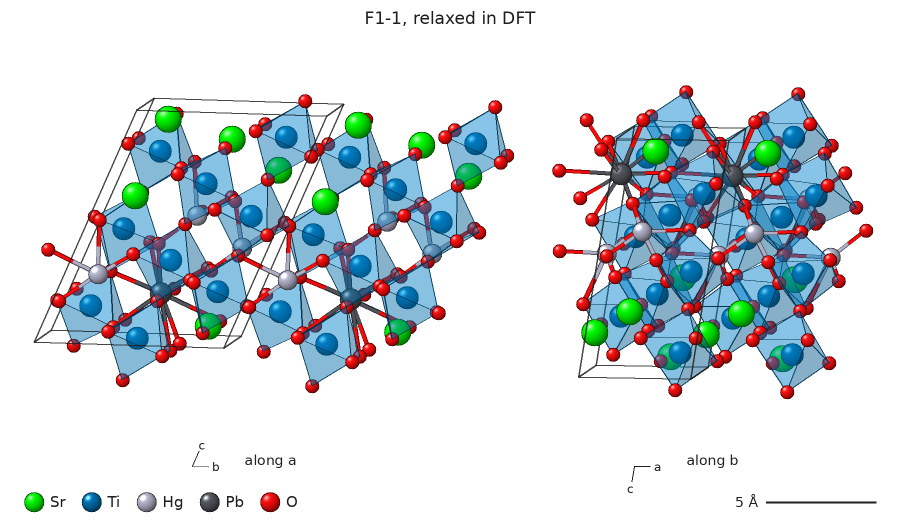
F1-1, relaxed in DFT, seen along a (left) and along b (right), with its conventional cell outlined. Polyhedra are drawn round Ti, and the bonds of Sr are left out.

Volume 11.76 Å³/atom. Energy +1.0 meV/atom above DFT's lowest, where the learned potential had 0.0 above its own lowest of these.
On the final k-mesh, 5×3×2, the largest force is 0.046 eV/Å.
The gap is 2.42 eV, and the smallest direct one 2.43 eV.
The valence top lies at k = (0.000, 0.000, 0.500) in the calculated cell's axes, and is 96% O p. Its inverse masses along x, y and z are 0.85, 0.13 and 0.05 per electron mass.
The conduction bottom lies at k = (0.000, 0.000, 0.000) in the calculated cell's axes, and is 31% Hg s, 28% O p, 26% Ti d and 7% O s. Its inverse masses along x, y and z are 0.84, 0.95 and 0.23 per electron mass.
The relaxation and the bands in r²SCAN+rVV10 took 5329 s on 16 CPU cores (Intel(R) Xeon(R) Processor @ 2.80GHz).
In our DFT code, on that code's own k-mesh, r²SCAN without rVV10 gives a gap of 2.45 eV and the hybrid with 16.2% exact exchange 3.67 eV. That share is 1/ε∞, with ε∞ = 6.17 from r²SCAN's linear response for F3-1, since this one's own ε∞ wasn't calculated. Adding the shift gives 3.65 eV.
The density of states per eV and atom, smeared by 0.1 eV, against the energy in eV from the valence top. An orbital's share counts only what lies in the atoms' spheres. Energies with no states are left out. Columns: total, O p, Ti d, Hg d.
-7.4: 0.01 0.00 0.00 0.00
-7.2: 0.08 0.01 0.00 0.00
-7.0: 0.09 0.02 0.00 0.00
-6.8: 0.05 0.01 0.00 0.00
-6.0: 0.10 0.02 0.00 0.05
-5.8: 0.61 0.11 0.01 0.34
-5.6: 0.94 0.14 0.02 0.59
-5.4: 0.94 0.11 0.01 0.63
-5.2: 0.55 0.05 0.01 0.39
-5.0: 0.20 0.02 0.00 0.14
-4.8: 0.24 0.07 0.01 0.07
-4.6: 0.43 0.16 0.03 0.08
-4.4: 0.68 0.34 0.08 0.04
-4.2: 0.86 0.44 0.13 0.04
-4.0: 0.89 0.46 0.13 0.04
-3.8: 0.88 0.45 0.12 0.04
-3.6: 0.74 0.38 0.09 0.03
-3.4: 0.74 0.39 0.07 0.03
-3.2: 0.85 0.46 0.08 0.03
-3.0: 0.87 0.48 0.06 0.03
-2.8: 0.81 0.45 0.06 0.03
-2.6: 0.70 0.39 0.05 0.04
-2.4: 0.65 0.37 0.05 0.03
-2.2: 0.71 0.41 0.05 0.04
-2.0: 0.71 0.42 0.04 0.03
-1.8: 0.67 0.41 0.03 0.03
-1.6: 0.66 0.42 0.03 0.02
-1.4: 0.81 0.53 0.03 0.03
-1.2: 0.96 0.65 0.03 0.03
-1.0: 1.11 0.76 0.03 0.04
-0.8: 0.99 0.70 0.02 0.04
-0.6: 0.75 0.54 0.01 0.03
-0.4: 0.60 0.44 0.01 0.02
-0.2: 0.49 0.36 0.01 0.01
0.0: 0.21 0.14 0.00 0.00
0.2: 0.01 0.01 0.00 0.00
2.4: 0.03 0.00 0.01 0.00
2.6: 0.18 0.02 0.09 0.00
2.8: 0.40 0.04 0.22 0.00
3.0: 0.49 0.05 0.29 0.00
3.2: 0.51 0.06 0.32 0.00
3.4: 0.45 0.05 0.30 0.00
3.6: 0.54 0.07 0.37 0.00
3.8: 0.81 0.10 0.57 0.00
4.0: 0.96 0.13 0.68 0.00
4.2: 0.91 0.13 0.64 0.00
4.4: 0.76 0.11 0.52 0.00
4.6: 0.52 0.07 0.36 0.00
4.8: 0.12 0.02 0.09 0.00
5.0: 0.11 0.01 0.08 0.00
5.2: 0.20 0.02 0.16 0.00
5.4: 0.33 0.03 0.25 0.00
5.6: 0.34 0.04 0.24 0.00
5.8: 0.35 0.04 0.22 0.00
6.0: 0.25 0.03 0.16 0.00
6.2: 0.34 0.05 0.18 0.00
6.4: 0.37 0.06 0.16 0.00
6.6: 0.30 0.05 0.13 0.00
6.8: 0.25 0.04 0.12 0.00
7.0: 0.27 0.05 0.12 0.00
7.2: 0.29 0.05 0.13 0.00
7.4: 0.28 0.05 0.12 0.00
7.6: 0.23 0.04 0.10 0.00

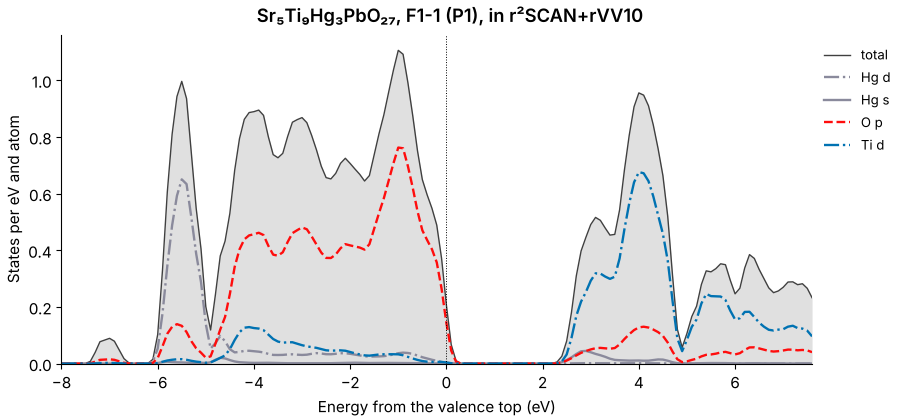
Density of states of F1-1, smeared by 0.1 eV. The gap on the k-mesh is 2.42 eV. The valence top has most weight on O p, and the conduction bottom on Hg s. No bands along a path were calculated for this cell of 45 atoms.

F1-146, an ordering of polymorph F1, has 45 atoms in the cell that was calculated.
Its relaxation, from the learned potential's structure, with the volume in Å³/atom, the pressure in GPa, the largest force in eV/Å and the energy in meV/atom above the last step's:
11.688 +1.41 0.804 +16.99
11.668 +1.34 0.716 +9.53
11.677 +1.00 0.458 +3.46
11.730 +0.32 0.798 +3.27
11.754 -0.13 0.359 +2.02
11.775 -0.45 0.412 +2.45
11.758 +0.11 0.957 +2.58
11.738 -0.03 0.296 +0.72
11.754 +0.03 0.581 +2.28
11.754 -0.04 0.260 +0.75
11.749 -0.03 0.375 +0.51
11.737 +0.03 0.318 +0.59
11.745 +0.06 0.117 +0.10
11.749 -0.05 0.123 +0.13
11.749 -0.07 0.059 +0.02
11.746 0.00 0.050 +0.02
11.745 +0.02 0.018 0.00
Relaxed:
P1; a 5.471, b 9.500, c 11.686, α 66.3, β 89.9, γ 73.4
Sr 0.671 0.163 0.951
Sr 0.006 0.500 0.842
Sr 0.337 0.825 0.387
Sr 0.001 0.492 0.171
Sr 0.337 0.828 0.057
Ti 0.521 0.491 0.670
Ti 0.838 0.824 0.559
Ti 0.166 0.156 0.453
Ti 0.498 0.487 0.341
Ti 0.836 0.823 0.227
Ti 0.178 0.159 0.119
Ti 0.505 0.492 0.010
Ti 0.839 0.830 0.892
Ti 0.169 0.164 0.782
Hg 0.672 0.162 0.616
Hg 0.007 0.490 0.508
Hg 0.676 0.151 0.285
Pb 0.340 0.829 0.729
O 0.973 0.020 0.171
O 0.862 0.363 0.724
O 0.165 0.171 0.941
O 0.331 0.337 0.047
O 0.137 0.639 0.596
O 0.483 0.504 0.826
O 0.674 0.665 0.949
O 0.524 0.035 0.518
O 0.863 0.817 0.725
O 0.969 0.017 0.832
O 0.798 0.304 0.367
O 0.090 0.178 0.606
O 0.394 0.307 0.716
O 0.178 0.687 0.276
O 0.566 0.497 0.495
O 0.611 0.697 0.602
O 0.482 0.990 0.157
O 0.788 0.858 0.382
O 0.062 0.972 0.501
O 0.836 0.342 0.055
O 0.231 0.166 0.282
O 0.258 0.371 0.395
O 0.168 0.674 0.944
O 0.470 0.510 0.164
O 0.688 0.657 0.272
O 0.482 0.990 0.834
O 0.843 0.840 0.054
Sr has 10 to 12 O at 2.49–2.99 Å (uncounted ones from 3.08); Ti has 6 O at 1.86–2.12 Å; Hg has 4 or 5 O at 2.26–2.61 Å; Pb has 11 O at 2.52–2.92 Å.
By those neighbours, the Sr polyhedra share corners and faces with one another and form a three-dimensional network; the Ti polyhedra share corners with one another and form a three-dimensional network; the Hg polyhedra share corners with one another and form isolated groups; the Pb polyhedra share corners with one another and form chains. All the bonds between cations and anions together form a three-dimensional network.

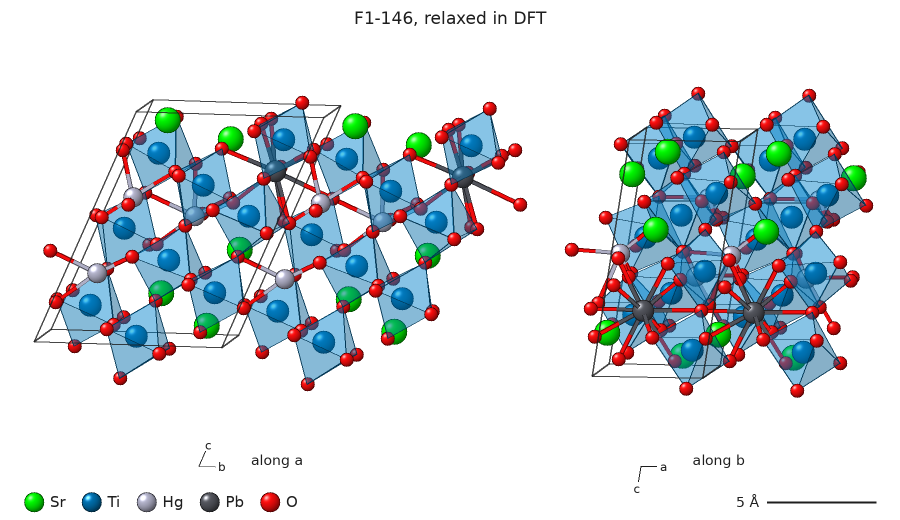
F1-146, relaxed in DFT, seen along a (left) and along b (right), with its conventional cell outlined. Polyhedra are drawn round Ti, and the bonds of Sr are left out.

Volume 11.74 Å³/atom. Energy +2.3 meV/atom above DFT's lowest, where the learned potential had +2.3 above its own lowest of these.
On the final k-mesh, 5×3×2, the largest force is 0.020 eV/Å.
The gap is 2.36 eV, and the smallest direct one 2.40 eV.
The valence top lies at k = (0.400, 0.000, 0.500) in the calculated cell's axes, and is 75% O p, 18% Pb s and 3% Ti d. Its inverse masses along x, y and z are 0.21, 0.13 and 0.48 per electron mass.
The conduction bottom lies at k = (0.000, 0.000, 0.000) in the calculated cell's axes, and is 37% Hg s, 30% O p, 18% Ti d and 8% O s. Its inverse masses along x, y and z are 1.41, 0.69 and 0.17 per electron mass.
The relaxation and the bands in r²SCAN+rVV10 took 20473 s on 16 CPU cores (Intel(R) Xeon(R) Processor @ 2.80GHz).
In our DFT code, on that code's own k-mesh, r²SCAN without rVV10 gives a gap of 2.40 eV and the hybrid with 16.2% exact exchange 3.61 eV. That share is 1/ε∞, with ε∞ = 6.17 from r²SCAN's linear response for F3-1, since this one's own ε∞ wasn't calculated. Adding the shift gives 3.57 eV.
The density of states per eV and atom, smeared by 0.1 eV, against the energy in eV from the valence top. An orbital's share counts only what lies in the atoms' spheres. Energies with no states are left out. Columns: total, Ti d, O p, Hg s, Hg d.
-7.2: 0.07 0.00 0.01 0.00 0.00
-7.0: 0.10 0.00 0.02 0.00 0.00
-6.8: 0.05 0.00 0.01 0.00 0.00
-6.0: 0.12 0.00 0.02 0.00 0.06
-5.8: 0.59 0.01 0.10 0.01 0.34
-5.6: 0.89 0.01 0.13 0.00 0.57
-5.4: 1.06 0.01 0.12 0.00 0.73
-5.2: 0.53 0.01 0.05 0.00 0.37
-5.0: 0.21 0.00 0.03 0.01 0.12
-4.8: 0.25 0.01 0.07 0.01 0.07
-4.6: 0.42 0.03 0.17 0.02 0.06
-4.4: 0.72 0.10 0.37 0.01 0.04
-4.2: 0.83 0.12 0.42 0.00 0.04
-4.0: 0.92 0.13 0.47 0.00 0.04
-3.8: 0.85 0.11 0.44 0.00 0.04
-3.6: 0.75 0.09 0.39 0.00 0.03
-3.4: 0.74 0.07 0.39 0.00 0.03
-3.2: 0.84 0.07 0.45 0.00 0.03
-3.0: 0.89 0.07 0.49 0.00 0.03
-2.8: 0.78 0.06 0.44 0.00 0.03
-2.6: 0.74 0.05 0.41 0.00 0.04
-2.4: 0.69 0.05 0.39 0.00 0.03
-2.2: 0.64 0.04 0.37 0.00 0.03
-2.0: 0.67 0.04 0.39 0.00 0.03
-1.8: 0.66 0.03 0.41 0.00 0.03
-1.6: 0.67 0.03 0.42 0.00 0.02
-1.4: 0.81 0.03 0.53 0.00 0.02
-1.2: 0.98 0.03 0.67 0.00 0.03
-1.0: 1.09 0.03 0.75 0.00 0.04
-0.8: 0.98 0.02 0.69 0.00 0.04
-0.6: 0.75 0.01 0.54 0.00 0.03
-0.4: 0.60 0.01 0.44 0.00 0.02
-0.2: 0.48 0.01 0.35 0.00 0.01
0.0: 0.18 0.00 0.13 0.00 0.00
0.2: 0.01 0.00 0.01 0.00 0.00
2.4: 0.05 0.02 0.01 0.01 0.00
2.6: 0.23 0.12 0.02 0.03 0.00
2.8: 0.43 0.22 0.04 0.05 0.00
3.0: 0.51 0.31 0.05 0.04 0.00
3.2: 0.43 0.28 0.05 0.02 0.00
3.4: 0.46 0.30 0.05 0.02 0.00
3.6: 0.59 0.41 0.07 0.01 0.00
3.8: 0.80 0.56 0.10 0.01 0.00
4.0: 0.95 0.67 0.13 0.01 0.00
4.2: 0.95 0.67 0.13 0.01 0.00
4.4: 0.75 0.52 0.11 0.01 0.00
4.6: 0.44 0.31 0.06 0.01 0.00
4.8: 0.09 0.06 0.01 0.00 0.00
5.0: 0.13 0.10 0.01 0.00 0.00
5.2: 0.21 0.16 0.02 0.00 0.00
5.4: 0.33 0.25 0.03 0.00 0.00
5.6: 0.31 0.23 0.03 0.00 0.00
5.8: 0.33 0.22 0.04 0.00 0.00
6.0: 0.26 0.15 0.03 0.00 0.00
6.2: 0.37 0.19 0.05 0.00 0.00
6.4: 0.32 0.15 0.05 0.00 0.00
6.6: 0.28 0.13 0.05 0.00 0.00
6.8: 0.30 0.12 0.05 0.00 0.00
7.0: 0.28 0.12 0.05 0.00 0.00
7.2: 0.26 0.13 0.05 0.00 0.00
7.4: 0.24 0.10 0.04 0.00 0.00
7.6: 0.25 0.10 0.04 0.00 0.00

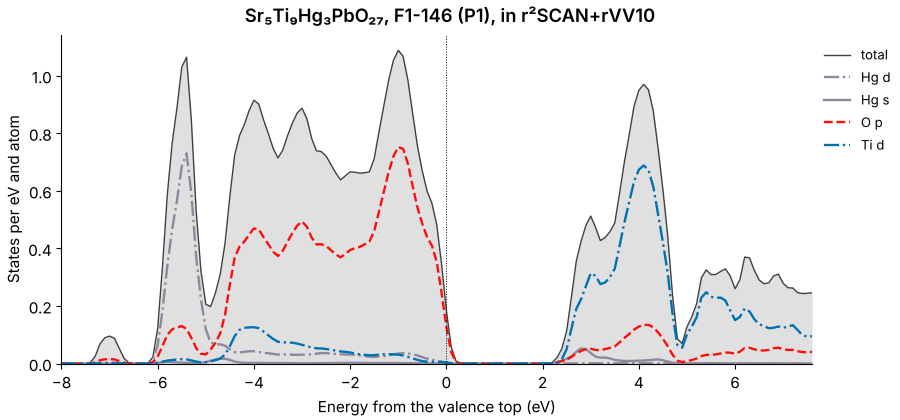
Density of states of F1-146, smeared by 0.1 eV. The gap on the k-mesh is 2.36 eV. The valence top has most weight on O p, and the conduction bottom on Hg s. No bands along a path were calculated for this cell of 45 atoms.

F1-200, an ordering of polymorph F1, has 45 atoms in the cell that was calculated.
Its relaxation, from the learned potential's structure, with the volume in Å³/atom, the pressure in GPa, the largest force in eV/Å and the energy in meV/atom above the last step's:
11.688 +1.54 0.721 +20.22
11.671 +1.26 0.605 +10.44
11.674 +1.03 0.512 +5.79
11.719 +0.45 0.291 +3.71
11.746 -0.06 0.255 +3.43
11.753 -0.21 0.276 +2.88
11.738 +0.01 0.358 +3.13
11.733 +0.12 0.153 +2.51
11.736 +0.08 0.394 +2.69
11.748 -0.08 0.089 +2.15
11.745 -0.09 0.106 +1.94
11.743 -0.06 0.194 +1.60
11.739 -0.04 0.323 +1.34
11.728 +0.11 0.206 +1.05
11.725 +0.15 0.223 +0.81
11.737 0.00 0.141 +0.51
11.730 -0.02 0.162 +0.33
11.732 -0.01 0.146 +0.26
11.730 +0.04 0.051 +0.08
11.730 +0.04 0.135 +0.08
11.733 -0.07 0.063 +0.03
11.728 +0.01 0.058 +0.03
11.727 -0.08 0.017 0.00
Relaxed:
P1; a 5.465, b 9.496, c 11.677, α 66.4, β 89.9, γ 73.4
Sr 0.492 0.508 0.164
Sr 0.153 0.173 0.279
Sr 0.495 0.501 0.497
Sr 0.834 0.834 0.721
Sr 0.165 0.174 0.941
Ti 0.990 0.507 0.328
Ti 0.654 0.172 0.442
Ti 0.336 0.837 0.555
Ti 0.999 0.506 0.660
Ti 0.671 0.172 0.775
Ti 0.329 0.844 0.882
Ti 0.998 0.508 0.997
Ti 0.662 0.178 0.103
Ti 0.318 0.840 0.215
Hg 0.826 0.842 0.052
Hg 0.165 0.171 0.604
Hg 0.502 0.505 0.829
Pb 0.814 0.841 0.380
O 0.976 0.976 0.834
O 0.174 0.662 0.288
O 0.278 0.821 0.057
O 0.702 0.697 0.956
O 0.817 0.337 0.382
O 0.019 0.499 0.167
O 0.317 0.307 0.066
O 0.550 0.976 0.508
O 0.669 0.148 0.284
O 0.028 0.019 0.163
O 0.128 0.687 0.604
O 0.331 0.849 0.385
O 0.662 0.658 0.283
O 0.900 0.297 0.716
O 0.021 0.488 0.505
O 0.331 0.325 0.384
O 0.454 0.020 0.835
O 0.603 0.177 0.612
O 0.029 0.021 0.518
O 0.231 0.629 0.936
O 0.368 0.821 0.729
O 0.653 0.645 0.609
O 0.804 0.347 0.064
O 0.939 0.498 0.836
O 0.365 0.366 0.734
O 0.546 0.974 0.149
O 0.694 0.173 0.941
Sr has 11 or 12 O at 2.49–3.01 Å (uncounted ones from 3.00); Ti has 6 O at 1.85–2.11 Å; Hg has 4 or 6 O at 2.28–2.75 Å (uncounted ones from 2.74); Pb has 11 O at 2.53–2.93 Å.
By those neighbours, the Sr polyhedra share corners and faces with one another and form a three-dimensional network; the Ti polyhedra share corners with one another and form a three-dimensional network; no two Hg share an anion; the Pb polyhedra share corners with one another and form chains. All the bonds between cations and anions together form a three-dimensional network.

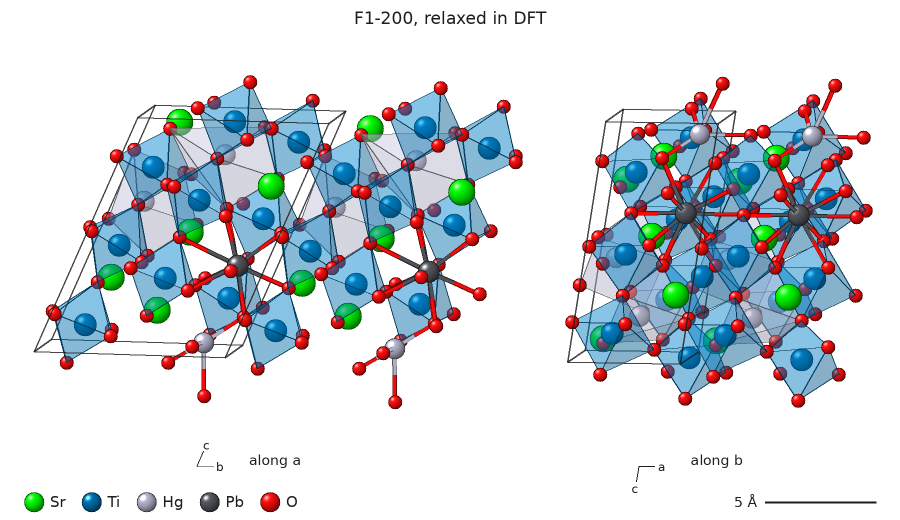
F1-200, relaxed in DFT, seen along a (left) and along b (right), with its conventional cell outlined. Polyhedra are drawn round Ti and Hg where four to nine neighbours enclose it, and the bonds of Sr are left out.

Volume 11.73 Å³/atom. Energy +1.9 meV/atom above DFT's lowest, where the learned potential had +3.2 above its own lowest of these.
On the final k-mesh, 5×3×2, the largest force is 0.019 eV/Å.
The gap is 2.21 eV, and the smallest direct one 2.23 eV.
The valence top lies at k = (0.400, 0.000, 0.500) in the calculated cell's axes, and is 71% O p, 21% Pb s and 4% Ti d. Its inverse masses along x, y and z are 0.34, 0.07 and 0.13 per electron mass.
The conduction bottom lies at k = (0.000, 0.000, 0.500) in the calculated cell's axes, and is 36% Hg s, 29% O p, 23% Ti d and 6% O s. Its inverse masses along x, y and z are 1.38, 0.92 and 0.00 per electron mass.
The relaxation and the bands in r²SCAN+rVV10 took 17556 s on 16 CPU cores (AMD EPYC).
In our DFT code, on that code's own k-mesh, r²SCAN without rVV10 gives a gap of 2.26 eV and the hybrid with 16.2% exact exchange 3.46 eV. That share is 1/ε∞, with ε∞ = 6.17 from r²SCAN's linear response for F3-1, since this one's own ε∞ wasn't calculated. Adding the shift gives 3.41 eV.
The density of states per eV and atom, smeared by 0.1 eV, against the energy in eV from the valence top. An orbital's share counts only what lies in the atoms' spheres. Energies with no states are left out. Columns: total, Hg d, Ti d, O p, Pb p.
-7.2: 0.06 0.00 0.00 0.01 0.00
-7.0: 0.09 0.00 0.00 0.02 0.00
-6.8: 0.06 0.00 0.00 0.01 0.00
-6.0: 0.02 0.01 0.00 0.00 0.00
-5.8: 0.45 0.25 0.01 0.08 0.00
-5.6: 0.89 0.55 0.02 0.13 0.00
-5.4: 1.13 0.76 0.02 0.14 0.00
-5.2: 0.77 0.55 0.01 0.07 0.00
-5.0: 0.18 0.08 0.01 0.04 0.00
-4.8: 0.29 0.06 0.01 0.09 0.00
-4.6: 0.34 0.05 0.02 0.13 0.00
-4.4: 0.61 0.03 0.08 0.32 0.00
-4.2: 0.83 0.04 0.13 0.43 0.00
-4.0: 0.91 0.04 0.13 0.47 0.00
-3.8: 0.85 0.04 0.11 0.44 0.00
-3.6: 0.75 0.04 0.09 0.39 0.00
-3.4: 0.75 0.04 0.07 0.39 0.00
-3.2: 0.77 0.03 0.07 0.42 0.00
-3.0: 0.90 0.03 0.07 0.50 0.00
-2.8: 0.92 0.04 0.06 0.51 0.00
-2.6: 0.68 0.03 0.05 0.38 0.00
-2.4: 0.67 0.03 0.05 0.38 0.00
-2.2: 0.61 0.03 0.04 0.35 0.00
-2.0: 0.72 0.04 0.04 0.43 0.00
-1.8: 0.70 0.03 0.04 0.43 0.00
-1.6: 0.61 0.02 0.03 0.38 0.00
-1.4: 0.74 0.02 0.03 0.49 0.00
-1.2: 0.93 0.03 0.03 0.63 0.00
-1.0: 1.06 0.03 0.03 0.73 0.00
-0.8: 1.05 0.04 0.03 0.74 0.00
-0.6: 0.79 0.03 0.01 0.56 0.00
-0.4: 0.68 0.02 0.01 0.50 0.00
-0.2: 0.51 0.01 0.01 0.38 0.00
0.0: 0.20 0.00 0.00 0.14 0.00
0.2: 0.01 0.00 0.00 0.01 0.00
2.2: 0.02 0.00 0.00 0.00 0.00
2.4: 0.08 0.00 0.02 0.01 0.00
2.6: 0.21 0.00 0.12 0.02 0.00
2.8: 0.34 0.00 0.20 0.03 0.00
3.0: 0.54 0.00 0.32 0.05 0.00
3.2: 0.46 0.00 0.29 0.05 0.00
3.4: 0.45 0.00 0.29 0.05 0.00
3.6: 0.53 0.00 0.37 0.07 0.00
3.8: 0.77 0.00 0.54 0.10 0.00
4.0: 0.96 0.00 0.68 0.13 0.00
4.2: 0.96 0.00 0.69 0.13 0.00
4.4: 0.78 0.00 0.54 0.11 0.00
4.6: 0.48 0.00 0.34 0.07 0.00
4.8: 0.09 0.00 0.06 0.01 0.00
5.0: 0.12 0.00 0.10 0.01 0.00
5.2: 0.21 0.00 0.17 0.02 0.00
5.4: 0.32 0.00 0.24 0.03 0.00
5.6: 0.33 0.00 0.23 0.03 0.01
5.8: 0.34 0.00 0.22 0.04 0.02
6.0: 0.23 0.00 0.16 0.03 0.01
6.2: 0.32 0.00 0.18 0.05 0.02
6.4: 0.38 0.00 0.16 0.06 0.05
6.6: 0.31 0.00 0.15 0.05 0.04
6.8: 0.25 0.00 0.11 0.04 0.03
7.0: 0.25 0.00 0.12 0.05 0.02
7.2: 0.27 0.00 0.14 0.05 0.01
7.4: 0.21 0.00 0.12 0.04 0.00
7.6: 0.21 0.00 0.10 0.04 0.00

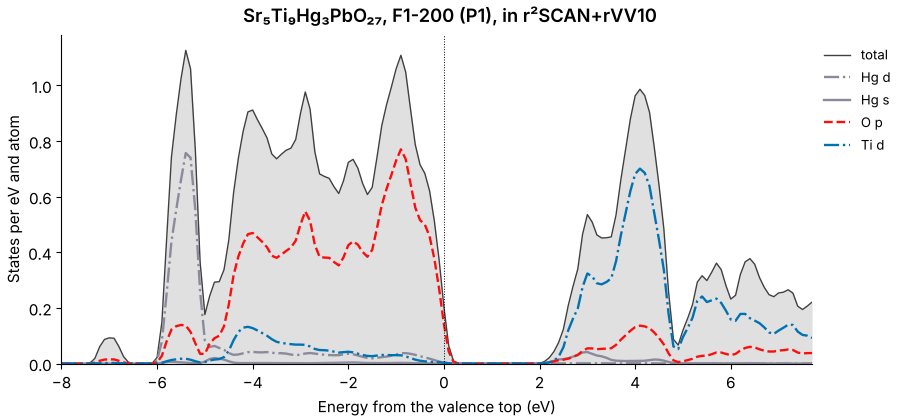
Density of states of F1-200, smeared by 0.1 eV. The gap on the k-mesh is 2.21 eV. The valence top has most weight on O p, and the conduction bottom on Hg s. No bands along a path were calculated for this cell of 45 atoms.

F1-45, an ordering of polymorph F1, has 45 atoms in the cell that was calculated.
Its relaxation, from the learned potential's structure, with the volume in Å³/atom, the pressure in GPa, the largest force in eV/Å and the energy in meV/atom above the last step's:
11.688 +1.45 0.757 +20.47
11.665 +1.37 0.667 +13.49
11.706 +0.58 0.364 +9.66
11.737 +0.06 0.308 +8.33
11.773 -0.35 0.238 +8.23
11.754 -0.23 0.377 +6.91
11.727 +0.16 0.526 +6.13
11.697 +0.64 2.093 +8.76
11.728 +0.04 0.542 +5.41
11.734 -0.09 0.464 +4.63
11.744 -0.11 0.290 +2.58
11.730 +0.17 0.591 +2.53
11.732 +0.02 0.489 +3.28
11.734 -0.07 0.423 +0.88
11.729 +0.10 0.560 +1.91
11.722 -0.04 0.226 +0.67
11.732 -0.04 0.308 +0.62
11.723 +0.05 0.261 +0.32
11.728 -0.03 0.165 +0.20
11.727 +0.07 0.069 +0.08
11.728 -0.10 0.072 +0.07
11.729 -0.11 0.065 +0.03
11.723 +0.05 0.034 0.00
Relaxed:
P1; a 5.482, b 9.558, c 11.569, α 66.0, β 77.0, γ 73.7
Sr 0.496 0.333 0.161
Sr 0.835 0.555 0.274
Sr 0.168 0.777 0.385
Sr 0.174 0.443 0.723
Sr 0.511 0.666 0.833
Ti 0.000 0.165 0.333
Ti 0.333 0.388 0.444
Ti 0.672 0.608 0.551
Ti 0.017 0.829 0.659
Ti 0.341 0.059 0.767
Ti 0.681 0.278 0.888
Ti 0.001 0.499 0.999
Ti 0.350 0.722 0.106
Ti 0.667 0.943 0.218
Hg 0.170 0.110 0.053
Hg 0.505 0.998 0.497
Hg 0.839 0.219 0.609
Pb 0.851 0.891 0.939
O 0.050 0.166 0.871
O 0.753 0.069 0.301
O 0.662 0.114 0.058
O 0.328 0.388 0.939
O 0.219 0.262 0.378
O 0.966 0.343 0.175
O 0.661 0.609 0.057
O 0.459 0.514 0.507
O 0.350 0.544 0.279
O 0.998 0.834 0.178
O 0.872 0.708 0.608
O 0.634 0.789 0.394
O 0.274 0.061 0.238
O 0.102 0.967 0.730
O 0.067 0.984 0.489
O 0.696 0.277 0.424
O 0.570 0.158 0.810
O 0.260 0.240 0.621
O 0.981 0.508 0.480
O 0.810 0.404 0.943
O 0.693 0.437 0.722
O 0.347 0.716 0.633
O 0.165 0.607 0.060
O 0.983 0.678 0.837
O 0.627 0.947 0.688
O 0.514 0.817 0.174
O 0.353 0.880 0.936
Sr has 11 or 12 O at 2.48–3.02 Å (uncounted ones from 3.08); Ti has 6 O at 1.85–2.15 Å; Hg has 2 to 5 O at 2.16–2.58 Å; Pb has 11 O at 2.42–2.88 Å.
By those neighbours, the Sr polyhedra share corners and faces with one another and form a three-dimensional network; the Ti polyhedra share corners with one another and form a three-dimensional network; no two Hg share an anion; the Pb polyhedra share corners with one another and form chains. All the bonds between cations and anions together form a three-dimensional network.

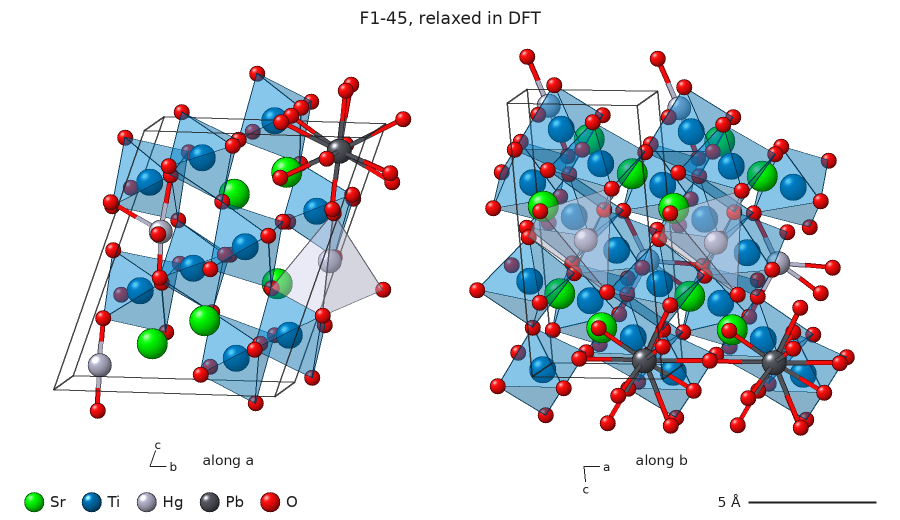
F1-45, relaxed in DFT, seen along a (left) and along b (right), with its conventional cell outlined. Polyhedra are drawn round Ti and Hg where four to nine neighbours enclose it, and the bonds of Sr are left out.

Volume 11.72 Å³/atom. Energy +1.0 meV/atom above DFT's lowest, where the learned potential had +1.0 above its own lowest of these.
On the final k-mesh, 5×3×2, the largest force is 0.034 eV/Å.
The gap is 2.27 eV, and the smallest direct one 2.45 eV.
The valence top lies at k = (0.000, 0.000, 0.500) in the calculated cell's axes, and is 96% O p. Its inverse masses along x, y and z are 0.43, 0.55 and 0.70 per electron mass.
The conduction bottom lies at k = (0.000, 0.000, 0.000) in the calculated cell's axes, and is 58% Ti d, 17% Hg s, 13% O p and 4% O s. Its inverse masses along x, y and z are 0.89, 0.56 and 1.69 per electron mass.
The relaxation and the bands in r²SCAN+rVV10 took 16277 s on 16 CPU cores (AMD EPYC).
In our DFT code, on that code's own k-mesh, r²SCAN without rVV10 gives a gap of 2.29 eV and the hybrid with 16.2% exact exchange 3.61 eV. That share is 1/ε∞, with ε∞ = 6.17 from r²SCAN's linear response for F3-1, since this one's own ε∞ wasn't calculated. Adding the shift gives 3.59 eV.
The density of states per eV and atom, smeared by 0.1 eV, against the energy in eV from the valence top. An orbital's share counts only what lies in the atoms' spheres. Energies with no states are left out. Columns: total, Hg d, Ti d, O p.
-7.4: 0.01 0.00 0.00 0.00
-7.2: 0.08 0.00 0.00 0.01
-7.0: 0.09 0.00 0.00 0.02
-6.8: 0.04 0.00 0.00 0.01
-6.4: 0.04 0.02 0.00 0.01
-6.2: 0.17 0.09 0.00 0.04
-6.0: 0.10 0.06 0.00 0.02
-5.8: 0.50 0.30 0.01 0.08
-5.6: 0.91 0.58 0.01 0.13
-5.4: 0.98 0.68 0.01 0.10
-5.2: 0.52 0.38 0.01 0.04
-5.0: 0.19 0.10 0.00 0.03
-4.8: 0.28 0.06 0.01 0.09
-4.6: 0.49 0.05 0.04 0.21
-4.4: 0.73 0.04 0.10 0.37
-4.2: 0.86 0.04 0.13 0.44
-4.0: 0.88 0.04 0.12 0.45
-3.8: 0.84 0.04 0.11 0.44
-3.6: 0.75 0.03 0.08 0.39
-3.4: 0.77 0.03 0.07 0.41
-3.2: 0.78 0.03 0.07 0.43
-3.0: 0.83 0.03 0.06 0.46
-2.8: 0.78 0.04 0.05 0.44
-2.6: 0.72 0.04 0.05 0.41
-2.4: 0.72 0.04 0.05 0.41
-2.2: 0.66 0.03 0.04 0.38
-2.0: 0.68 0.03 0.04 0.40
-1.8: 0.68 0.03 0.03 0.42
-1.6: 0.69 0.02 0.03 0.44
-1.4: 0.76 0.02 0.03 0.50
-1.2: 0.95 0.03 0.03 0.65
-1.0: 0.99 0.03 0.03 0.69
-0.8: 1.00 0.03 0.02 0.71
-0.6: 0.80 0.03 0.01 0.57
-0.4: 0.64 0.02 0.01 0.47
-0.2: 0.50 0.01 0.01 0.36
0.0: 0.13 0.00 0.00 0.09
2.2: 0.01 0.00 0.00 0.00
2.4: 0.11 0.00 0.07 0.01
2.6: 0.28 0.00 0.17 0.02
2.8: 0.41 0.00 0.24 0.04
3.0: 0.50 0.00 0.32 0.05
3.2: 0.43 0.00 0.27 0.05
3.4: 0.49 0.00 0.32 0.06
3.6: 0.65 0.00 0.44 0.08
3.8: 0.85 0.00 0.60 0.11
4.0: 0.95 0.00 0.67 0.13
4.2: 0.87 0.00 0.61 0.13
4.4: 0.67 0.00 0.46 0.10
4.6: 0.39 0.00 0.26 0.06
4.8: 0.12 0.00 0.09 0.01
5.0: 0.19 0.00 0.15 0.01
5.2: 0.27 0.00 0.21 0.02
5.4: 0.27 0.00 0.19 0.03
5.6: 0.36 0.00 0.24 0.04
5.8: 0.28 0.00 0.19 0.03
6.0: 0.28 0.00 0.18 0.04
6.2: 0.35 0.00 0.17 0.05
6.4: 0.32 0.00 0.15 0.05
6.6: 0.29 0.00 0.13 0.05
6.8: 0.27 0.00 0.11 0.05
7.0: 0.26 0.00 0.14 0.05
7.2: 0.26 0.00 0.14 0.05
7.4: 0.22 0.00 0.11 0.04

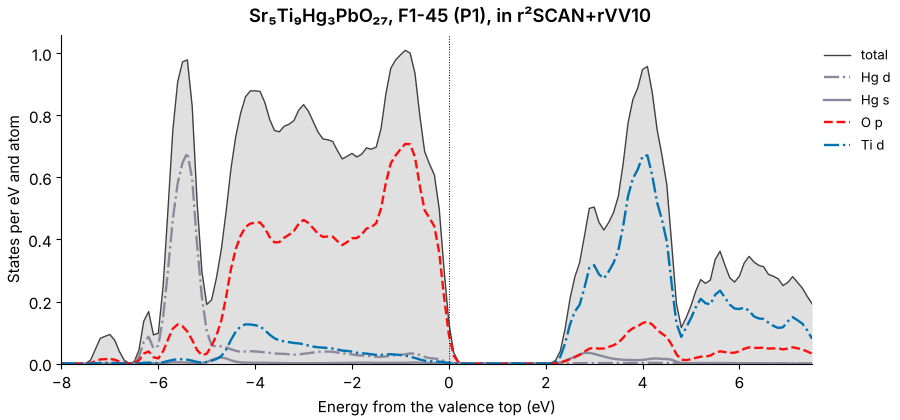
Density of states of F1-45, smeared by 0.1 eV. The gap on the k-mesh is 2.27 eV. The valence top has most weight on O p, and the conduction bottom on Ti d. No bands along a path were calculated for this cell of 45 atoms.

F1-SQS, a special quasirandom structure of polymorph F1, has 45 atoms in the cell that was calculated.
Its relaxation, from the learned potential's structure, with the volume in Å³/atom, the pressure in GPa, the largest force in eV/Å and the energy in meV/atom above the last step's:
11.689 +1.54 0.229 +0.96
11.757 +0.06 0.039 0.00
Relaxed:
P1; a 5.476, b 9.495, c 11.692, α 113.8, β 90.0, γ 106.4
Sr 0.172 0.842 0.947
Sr 0.841 0.171 0.730
Sr 0.171 0.836 0.613
Sr 0.834 0.169 0.394
Sr 0.833 0.175 0.055
Ti 0.006 0.503 0.672
Ti 0.348 0.172 0.561
Ti 0.679 0.839 0.449
Ti 0.017 0.506 0.340
Ti 0.337 0.185 0.230
Ti 0.664 0.843 0.120
Ti 0.015 0.512 0.012
Ti 0.338 0.175 0.897
Ti 0.673 0.839 0.780
Hg 0.508 0.501 0.509
Hg 0.173 0.843 0.282
Hg 0.517 0.517 0.176
Pb 0.521 0.512 0.845
O 0.022 0.968 0.181
O 0.783 0.645 0.707
O 0.690 0.830 0.947
O 0.313 0.681 0.044
O 0.191 0.348 0.609
O 0.975 0.503 0.833
O 0.664 0.323 0.949
O 0.446 0.974 0.486
O 0.323 0.155 0.717
O 0.999 0.986 0.826
O 0.907 0.699 0.384
O 0.675 0.848 0.613
O 0.300 0.679 0.724
O 0.097 0.299 0.269
O 0.940 0.488 0.490
O 0.681 0.304 0.610
O 0.550 0.023 0.169
O 0.371 0.192 0.392
O 0.969 0.019 0.500
O 0.788 0.640 0.063
O 0.596 0.816 0.275
O 0.365 0.627 0.407
O 0.154 0.327 0.934
O 0.074 0.503 0.168
O 0.638 0.361 0.255
O 0.505 0.000 0.838
O 0.290 0.147 0.050
Sr has 10 to 12 O at 2.48–2.99 Å (uncounted ones from 3.08); Ti has 6 O at 1.83–2.14 Å; Hg has 4 or 5 O at 2.26–2.70 Å; Pb has 12 O at 2.51–2.97 Å.
By those neighbours, the Sr polyhedra share corners, edges and faces with one another and form a three-dimensional network; the Ti polyhedra share corners with one another and form a three-dimensional network; the Hg polyhedra share corners with one another and form isolated groups; the Pb polyhedra share corners with one another and form chains. All the bonds between cations and anions together form a three-dimensional network.

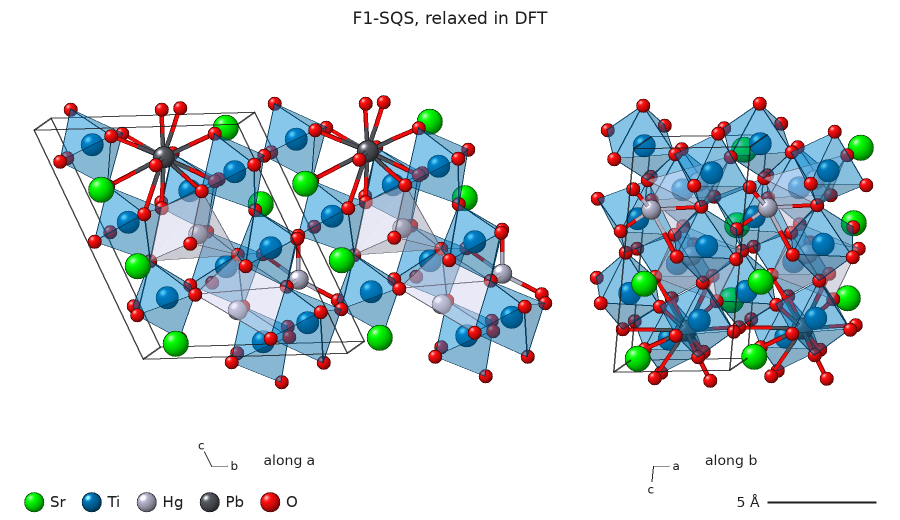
F1-SQS, relaxed in DFT, seen along a (left) and along b (right), with its conventional cell outlined. Polyhedra are drawn round Ti and Hg where four to nine neighbours enclose it, and the bonds of Sr are left out.

Volume 11.76 Å³/atom. Energy +1.8 meV/atom above DFT's lowest, where the learned potential had +1.8 above its own lowest of these.
On the final k-mesh, 5×3×2, the largest force is 0.046 eV/Å.
The gap is 2.42 eV, and direct.
The valence top lies at k = (0.000, 0.000, 0.500) in the calculated cell's axes, and is 94% O p and 4% Hg d. Its inverse masses along x, y and z are 0.34, 0.24 and 0.71 per electron mass.
The conduction bottom lies at k = (0.000, 0.000, 0.500) in the calculated cell's axes, and is 35% Hg s, 30% O p, 22% Ti d and 8% O s. Its inverse masses along x, y and z are 1.19, 0.50 and 0.00 per electron mass.
The relaxation and the bands in r²SCAN+rVV10 took 4362 s on 16 CPU cores (AMD EPYC).
In our DFT code, on that code's own k-mesh, r²SCAN without rVV10 gives a gap of 2.45 eV and the hybrid with 16.2% exact exchange 3.76 eV. That share is 1/ε∞, with ε∞ = 6.17 from r²SCAN's linear response for F3-1, since this one's own ε∞ wasn't calculated. Adding the shift gives 3.73 eV.
The density of states per eV and atom, smeared by 0.1 eV, against the energy in eV from the valence top. An orbital's share counts only what lies in the atoms' spheres. Energies with no states are left out. Columns: total, O p, Ti d, Hg s, Hg d.
-7.2: 0.05 0.01 0.00 0.00 0.00
-7.0: 0.09 0.01 0.00 0.00 0.00
-6.8: 0.07 0.01 0.00 0.00 0.00
-6.6: 0.01 0.00 0.00 0.00 0.00
-6.0: 0.06 0.01 0.00 0.00 0.03
-5.8: 0.42 0.07 0.01 0.00 0.24
-5.6: 0.86 0.13 0.01 0.01 0.53
-5.4: 1.06 0.13 0.02 0.00 0.71
-5.2: 0.68 0.07 0.01 0.00 0.48
-5.0: 0.29 0.03 0.00 0.00 0.20
-4.8: 0.21 0.06 0.01 0.01 0.06
-4.6: 0.34 0.13 0.02 0.02 0.06
-4.4: 0.61 0.30 0.07 0.01 0.04
-4.2: 0.82 0.42 0.12 0.00 0.04
-4.0: 0.89 0.46 0.13 0.00 0.04
-3.8: 0.88 0.45 0.12 0.00 0.04
-3.6: 0.76 0.39 0.09 0.00 0.04
-3.4: 0.77 0.40 0.08 0.00 0.03
-3.2: 0.83 0.45 0.08 0.00 0.03
-3.0: 0.84 0.47 0.07 0.00 0.03
-2.8: 0.79 0.44 0.06 0.00 0.03
-2.6: 0.75 0.42 0.05 0.00 0.04
-2.4: 0.72 0.41 0.05 0.00 0.04
-2.2: 0.67 0.39 0.05 0.00 0.03
-2.0: 0.68 0.40 0.04 0.00 0.03
-1.8: 0.67 0.41 0.03 0.00 0.03
-1.6: 0.67 0.42 0.03 0.00 0.03
-1.4: 0.79 0.51 0.03 0.00 0.03
-1.2: 0.95 0.64 0.03 0.00 0.03
-1.0: 1.04 0.71 0.03 0.00 0.03
-0.8: 1.04 0.73 0.03 0.00 0.04
-0.6: 0.83 0.59 0.02 0.00 0.03
-0.4: 0.67 0.49 0.01 0.00 0.02
-0.2: 0.55 0.40 0.01 0.00 0.01
0.0: 0.17 0.13 0.00 0.00 0.00
0.2: 0.01 0.00 0.00 0.00 0.00
2.4: 0.03 0.01 0.01 0.01 0.00
2.6: 0.13 0.01 0.06 0.02 0.00
2.8: 0.36 0.04 0.19 0.05 0.00
3.0: 0.49 0.05 0.28 0.05 0.00
3.2: 0.48 0.05 0.31 0.02 0.00
3.4: 0.45 0.05 0.29 0.02 0.00
3.6: 0.53 0.07 0.36 0.01 0.00
3.8: 0.77 0.10 0.54 0.01 0.00
4.0: 0.92 0.12 0.65 0.01 0.00
4.2: 0.98 0.14 0.70 0.01 0.00
4.4: 0.83 0.12 0.58 0.01 0.00
4.6: 0.57 0.08 0.40 0.01 0.00
4.8: 0.13 0.02 0.09 0.00 0.00
5.0: 0.07 0.01 0.06 0.00 0.00
5.2: 0.17 0.01 0.14 0.00 0.00
5.4: 0.31 0.03 0.24 0.00 0.00
5.6: 0.33 0.03 0.24 0.00 0.00
5.8: 0.34 0.04 0.23 0.00 0.00
6.0: 0.33 0.04 0.18 0.00 0.00
6.2: 0.36 0.05 0.16 0.00 0.00
6.4: 0.36 0.06 0.19 0.00 0.00
6.6: 0.31 0.05 0.14 0.00 0.00
6.8: 0.28 0.05 0.12 0.00 0.00
7.0: 0.24 0.04 0.13 0.00 0.00
7.2: 0.23 0.04 0.13 0.00 0.00
7.4: 0.23 0.04 0.13 0.00 0.00
7.6: 0.21 0.04 0.09 0.00 0.00

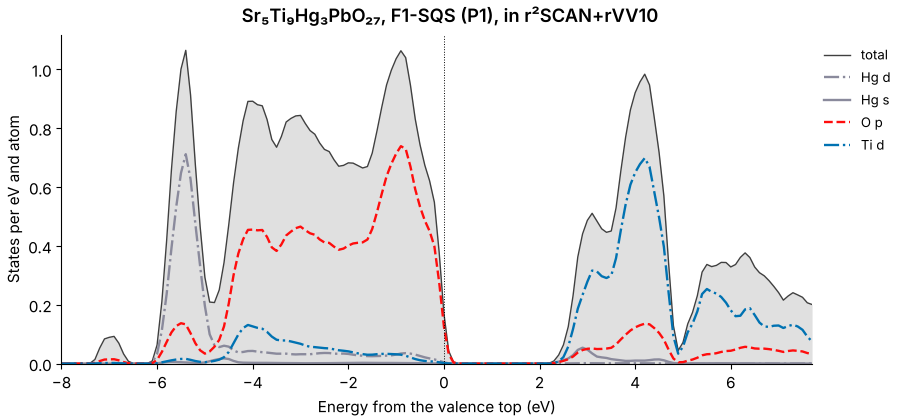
Density of states of F1-SQS, smeared by 0.1 eV. The gap on the k-mesh is 2.42 eV. The valence top has most weight on O p, and the conduction bottom on Hg s. No bands along a path were calculated for this cell of 45 atoms.

F2-1, one ordering of polymorph F2, has 45 atoms in the cell that was calculated.
Its relaxation, from the learned potential's structure, with the volume in Å³/atom, the pressure in GPa, the largest force in eV/Å and the energy in meV/atom above the last step's:
11.721 +1.48 0.152 +0.80
11.788 +0.08 0.036 0.00
Relaxed:
P1; a 6.722, b 8.731, c 9.568, α 100.7, β 90.7, γ 105.5
Sr 0.172 0.767 0.587
Sr 0.707 0.438 0.354
Sr 0.388 0.431 0.684
Sr 0.942 0.098 0.462
Sr 0.048 0.431 0.015
Ti 0.760 0.101 0.130
Ti 0.330 0.767 0.912
Ti 0.885 0.430 0.680
Ti 0.443 0.096 0.459
Ti 0.014 0.766 0.244
Ti 0.545 0.432 0.017
Ti 0.110 0.106 0.797
Ti 0.664 0.771 0.574
Ti 0.214 0.442 0.354
Hg 0.608 0.100 0.787
Hg 0.262 0.103 0.133
Hg 0.510 0.759 0.235
Pb 0.825 0.779 0.912
O 0.562 0.894 0.045
O 0.593 0.240 0.108
O 0.870 0.100 0.946
O 0.099 0.594 0.808
O 0.212 0.927 0.876
O 0.498 0.768 0.755
O 0.661 0.271 0.564
O 0.775 0.596 0.629
O 0.051 0.423 0.527
O 0.197 0.924 0.387
O 0.322 0.254 0.401
O 0.611 0.064 0.310
O 0.781 0.584 0.125
O 0.952 0.954 0.173
O 0.186 0.740 0.099
O 0.288 0.257 0.940
O 0.435 0.572 0.946
O 0.697 0.388 0.855
O 0.908 0.920 0.675
O 0.004 0.261 0.735
O 0.297 0.113 0.655
O 0.427 0.593 0.484
O 0.552 0.942 0.552
O 0.781 0.770 0.390
O 0.973 0.275 0.237
O 0.078 0.601 0.329
O 0.380 0.469 0.200
Sr has 10 to 12 O at 2.52–2.97 Å; Ti has 6 O at 1.81–2.17 Å; Hg has 5 or 6 O at 2.22–2.75 Å (uncounted ones from 2.78); Pb has 10 O at 2.50–2.86 Å.
By those neighbours, the Sr polyhedra share corners, edges and faces with one another and form a three-dimensional network; the Ti polyhedra share corners with one another and form a three-dimensional network; no two Hg share an anion; no two Pb share an anion. All the bonds between cations and anions together form a three-dimensional network.

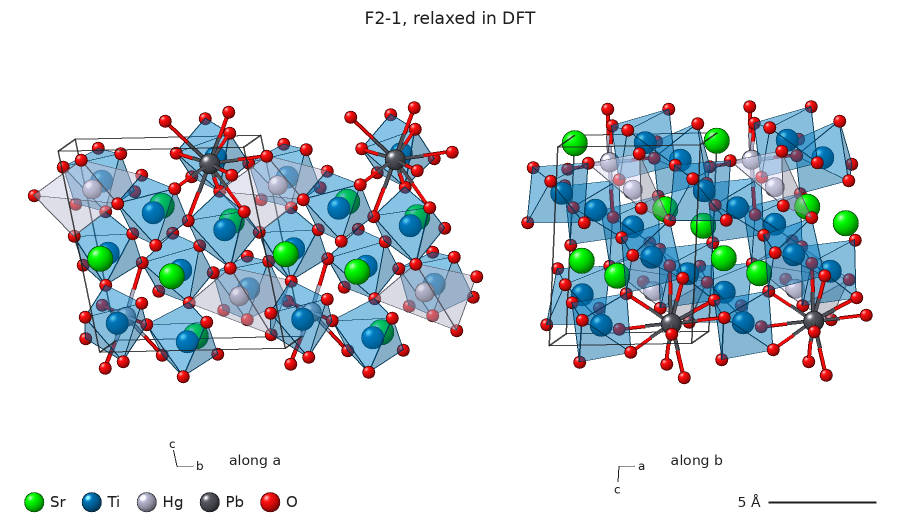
F2-1, relaxed in DFT, seen along a (left) and along b (right), with its conventional cell outlined. Polyhedra are drawn round Ti and Hg where four to nine neighbours enclose it, and the bonds of Sr are left out.

Volume 11.79 Å³/atom. Energy +4.5 meV/atom above DFT's lowest, where the learned potential had +6.2 above its own lowest of these.
On the final k-mesh, 4×3×3, the largest force is 0.037 eV/Å.
The gap is 2.62 eV, and the smallest direct one 2.72 eV.
The valence top lies at k = (0.500, 0.333, 0.000) in the calculated cell's axes, and is 93% O p. Its inverse masses along x, y and z are 0.51, -0.07 and 0.08 per electron mass.
The conduction bottom lies at k = (0.000, 0.000, 0.000) in the calculated cell's axes, and is 89% Ti d and 4% O p. Its inverse masses along x, y and z are 1.20, 1.19 and 0.71 per electron mass.
The relaxation and the bands in r²SCAN+rVV10 took 3909 s on 16 CPU cores (AMD EPYC).
In our DFT code, on that code's own k-mesh, r²SCAN without rVV10 gives a gap of 2.61 eV and the hybrid with 16.2% exact exchange 3.98 eV. That share is 1/ε∞, with ε∞ = 6.17 from r²SCAN's linear response for F3-1, since this one's own ε∞ wasn't calculated. Adding the shift gives 3.98 eV.
The density of states per eV and atom, smeared by 0.1 eV, against the energy in eV from the valence top. An orbital's share counts only what lies in the atoms' spheres. Energies with no states are left out. Columns: total, O p, Ti d, Hg d, Pb s, Pb p.
-7.2: 0.03 0.01 0.00 0.00 0.01 0.00
-7.0: 0.15 0.02 0.00 0.01 0.06 0.00
-6.8: 0.04 0.01 0.00 0.00 0.02 0.00
-6.0: 0.11 0.02 0.00 0.06 0.00 0.00
-5.8: 0.36 0.07 0.01 0.21 0.00 0.00
-5.6: 0.81 0.12 0.01 0.50 0.00 0.00
-5.4: 1.07 0.13 0.02 0.72 0.00 0.00
-5.2: 0.86 0.08 0.01 0.61 0.00 0.00
-5.0: 0.18 0.03 0.00 0.11 0.00 0.00
-4.8: 0.26 0.08 0.01 0.06 0.00 0.00
-4.6: 0.30 0.11 0.02 0.05 0.00 0.00
-4.4: 0.49 0.25 0.06 0.03 0.00 0.00
-4.2: 0.87 0.45 0.12 0.04 0.00 0.00
-4.0: 0.88 0.45 0.13 0.05 0.00 0.00
-3.8: 0.81 0.41 0.11 0.04 0.00 0.00
-3.6: 0.81 0.42 0.10 0.04 0.00 0.00
-3.4: 0.82 0.43 0.09 0.04 0.00 0.00
-3.2: 0.84 0.45 0.08 0.03 0.00 0.00
-3.0: 0.84 0.47 0.07 0.03 0.00 0.00
-2.8: 0.81 0.45 0.06 0.03 0.00 0.00
-2.6: 0.78 0.44 0.06 0.04 0.00 0.00
-2.4: 0.69 0.39 0.05 0.03 0.00 0.00
-2.2: 0.64 0.37 0.04 0.03 0.00 0.00
-2.0: 0.66 0.39 0.04 0.03 0.00 0.00
-1.8: 0.65 0.40 0.03 0.02 0.00 0.00
-1.6: 0.73 0.46 0.03 0.02 0.00 0.00
-1.4: 0.85 0.55 0.03 0.02 0.00 0.00
-1.2: 0.93 0.63 0.03 0.02 0.00 0.00
-1.0: 0.98 0.68 0.03 0.02 0.00 0.00
-0.8: 0.88 0.62 0.02 0.02 0.00 0.00
-0.6: 0.77 0.54 0.02 0.03 0.01 0.00
-0.4: 0.68 0.48 0.01 0.03 0.01 0.00
-0.2: 0.65 0.47 0.01 0.03 0.01 0.00
0.0: 0.28 0.21 0.00 0.01 0.01 0.00
0.2: 0.01 0.01 0.00 0.00 0.00 0.00
2.6: 0.09 0.01 0.05 0.00 0.00 0.00
2.8: 0.36 0.04 0.18 0.00 0.00 0.00
3.0: 0.48 0.05 0.27 0.00 0.00 0.00
3.2: 0.46 0.05 0.28 0.00 0.00 0.00
3.4: 0.45 0.05 0.29 0.00 0.00 0.00
3.6: 0.53 0.06 0.36 0.00 0.00 0.00
3.8: 0.68 0.09 0.48 0.00 0.00 0.00
4.0: 0.90 0.12 0.64 0.00 0.00 0.00
4.2: 1.05 0.15 0.74 0.00 0.00 0.00
4.4: 0.84 0.12 0.59 0.00 0.00 0.00
4.6: 0.62 0.09 0.42 0.00 0.00 0.00
4.8: 0.19 0.03 0.13 0.00 0.00 0.00
5.0: 0.06 0.00 0.04 0.00 0.00 0.00
5.2: 0.19 0.02 0.15 0.00 0.00 0.00
5.4: 0.30 0.03 0.23 0.00 0.00 0.00
5.6: 0.34 0.03 0.25 0.00 0.00 0.00
5.8: 0.32 0.04 0.21 0.00 0.00 0.01
6.0: 0.38 0.05 0.19 0.00 0.00 0.04
6.2: 0.36 0.05 0.16 0.00 0.00 0.05
6.4: 0.31 0.05 0.15 0.00 0.00 0.03
6.6: 0.30 0.05 0.17 0.00 0.00 0.02
6.8: 0.28 0.05 0.13 0.00 0.00 0.03
7.0: 0.26 0.05 0.13 0.00 0.00 0.02
7.2: 0.23 0.04 0.12 0.00 0.00 0.01
7.4: 0.25 0.04 0.12 0.00 0.00 0.00
7.6: 0.27 0.04 0.11 0.00 0.00 0.00

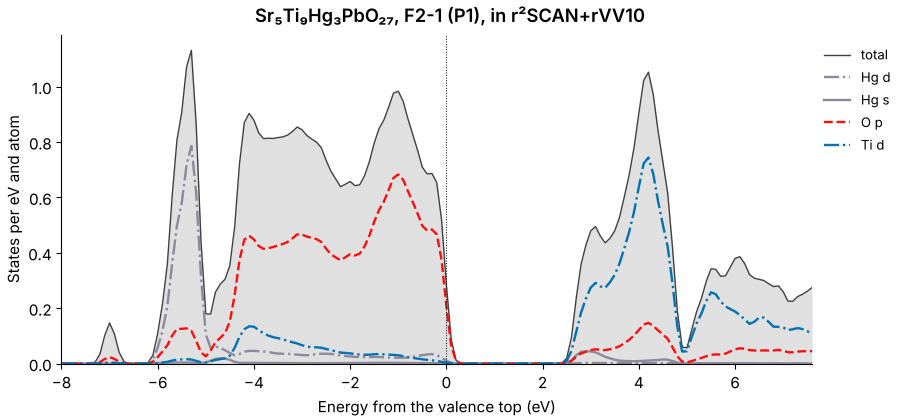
Density of states of F2-1, smeared by 0.1 eV. The gap on the k-mesh is 2.62 eV. The valence top has most weight on O p, and the conduction bottom on Ti d. No bands along a path were calculated for this cell of 45 atoms.

F2-10, an ordering of polymorph F2, has 45 atoms in the cell that was calculated.
Relaxed:
P1; a 6.761, b 8.729, c 9.503, α 100.9, β 90.1, γ 105.6
Sr 0.161 0.765 0.574
Sr 0.704 0.434 0.354
Sr 0.815 0.770 0.908
Sr 0.939 0.101 0.461
Sr 0.055 0.431 0.018
Ti 0.767 0.102 0.130
Ti 0.320 0.768 0.908
Ti 0.878 0.429 0.683
Ti 0.440 0.098 0.464
Ti 0.993 0.767 0.240
Ti 0.554 0.430 0.012
Ti 0.119 0.103 0.796
Ti 0.660 0.768 0.570
Ti 0.210 0.442 0.353
Hg 0.621 0.098 0.791
Hg 0.373 0.439 0.684
Hg 0.494 0.764 0.239
Pb 0.274 0.097 0.131
O 0.542 0.907 0.051
O 0.649 0.266 0.098
O 0.890 0.096 0.949
O 0.094 0.606 0.800
O 0.190 0.928 0.885
O 0.499 0.812 0.756
O 0.672 0.234 0.594
O 0.745 0.584 0.648
O 0.012 0.424 0.513
O 0.199 0.932 0.372
O 0.329 0.264 0.431
O 0.620 0.114 0.314
O 0.772 0.598 0.122
O 0.895 0.931 0.186
O 0.168 0.744 0.088
O 0.304 0.255 0.945
O 0.441 0.575 0.926
O 0.726 0.397 0.864
O 0.894 0.928 0.676
O 0.050 0.276 0.734
O 0.302 0.075 0.655
O 0.414 0.586 0.499
O 0.542 0.901 0.486
O 0.817 0.741 0.411
O 0.010 0.259 0.234
O 0.090 0.591 0.308
O 0.396 0.470 0.203
Sr has 11 or 12 O at 2.53–3.01 Å (uncounted ones from 3.09); Ti has 6 O at 1.83–2.17 Å; Hg has 6 or 7 O at 2.33–2.80 Å (uncounted ones from 2.88); Pb has 7 O at 2.42–2.87 Å (uncounted ones from 2.91).
By those neighbours, the Sr polyhedra share corners and faces with one another and form a three-dimensional network; the Ti polyhedra share corners with one another and form a three-dimensional network; no two Hg share an anion; no two Pb share an anion. All the bonds between cations and anions together form a three-dimensional network.
Volume 11.77 Å³/atom. Energy +8.1 meV/atom above DFT's lowest, where the learned potential had +10.2 above its own lowest of these.
On the final k-mesh, 4×3×3, the largest force is 0.041 eV/Å.
The gap is 2.27 eV, and the smallest direct one 2.36 eV.
The valence top lies at k = (0.500, 0.000, 0.000) in the calculated cell's axes, and is 75% O p and 17% Pb s. Its inverse masses along x, y and z are 0.68, 0.24 and -0.05 per electron mass.
The conduction bottom lies at k = (0.000, 0.000, 0.000) in the calculated cell's axes, and is 39% Hg s, 28% O p, 20% Ti d and 6% O s. Its inverse masses along x, y and z are 0.40, 0.35 and 1.05 per electron mass.
The relaxation and the bands in r²SCAN+rVV10 took 2257 s on 16 CPU cores (AMD EPYC).
In our DFT code, on that code's own k-mesh, r²SCAN without rVV10 gives a gap of 2.35 eV and the hybrid with 16.2% exact exchange 3.56 eV. That share is 1/ε∞, with ε∞ = 6.17 from r²SCAN's linear response for F3-1, since this one's own ε∞ wasn't calculated. Adding the shift gives 3.49 eV.

F2-21, an ordering of polymorph F2, has 45 atoms in the cell that was calculated.
Relaxed:
P1; a 6.715, b 8.781, c 9.540, α 78.7, β 89.4, γ 74.1
Sr 0.842 0.765 0.419
Sr 0.292 0.430 0.647
Sr 0.614 0.429 0.312
Sr 0.066 0.096 0.541
Sr 0.948 0.431 0.980
Ti 0.249 0.098 0.873
Ti 0.690 0.767 0.088
Ti 0.120 0.428 0.314
Ti 0.564 0.096 0.537
Ti 0.007 0.760 0.757
Ti 0.454 0.429 0.984
Ti 0.908 0.104 0.203
Ti 0.343 0.773 0.422
Ti 0.787 0.435 0.647
Hg 0.406 0.094 0.203
Hg 0.749 0.103 0.869
Hg 0.190 0.778 0.094
Pb 0.512 0.762 0.760
O 0.436 0.904 0.969
O 0.406 0.237 0.898
O 0.116 0.117 0.056
O 0.879 0.585 0.193
O 0.832 0.916 0.116
O 0.514 0.795 0.251
O 0.337 0.278 0.431
O 0.225 0.610 0.327
O 0.958 0.438 0.478
O 0.789 0.927 0.625
O 0.685 0.253 0.588
O 0.382 0.084 0.691
O 0.212 0.579 0.868
O 0.065 0.941 0.825
O 0.813 0.740 0.909
O 0.701 0.264 0.072
O 0.533 0.587 0.050
O 0.284 0.383 0.140
O 0.094 0.931 0.330
O 0.983 0.259 0.280
O 0.686 0.093 0.341
O 0.555 0.586 0.516
O 0.440 0.927 0.481
O 0.176 0.751 0.592
O 0.015 0.271 0.765
O 0.888 0.602 0.685
O 0.613 0.451 0.804
Sr has 11 or 12 O at 2.54–3.13 Å (uncounted ones from 3.21); Ti has 6 O at 1.83–2.21 Å; Hg has 5 to 8 O at 2.29–2.83 Å (uncounted ones from 2.89); Pb has 9 O at 2.42–2.88 Å (uncounted ones from 2.96).
By those neighbours, the Sr polyhedra share corners and faces with one another and form a three-dimensional network; the Ti polyhedra share corners with one another and form a three-dimensional network; the Hg polyhedra share edges with one another and form isolated groups; no two Pb share an anion. All the bonds between cations and anions together form a three-dimensional network.
Volume 11.78 Å³/atom. Energy +11.6 meV/atom above DFT's lowest, where the learned potential had +14.3 above its own lowest of these.
On the final k-mesh, 4×3×3, the largest force is 0.038 eV/Å.
The gap is 2.16 eV, and the smallest direct one 2.20 eV.
The valence top lies at k = (0.250, 0.000, 0.000) in the calculated cell's axes, and is 80% O p, 14% Pb s and 3% Ti d. Its inverse masses along x, y and z are 0.21, 0.30 and 0.29 per electron mass.
The conduction bottom lies at k = (0.000, 0.000, 0.000) in the calculated cell's axes, and is 40% Hg s, 28% O p, 17% Ti d and 7% O s. Its inverse masses along x, y and z are 1.36, 1.00 and 0.39 per electron mass.
The relaxation and the bands in r²SCAN+rVV10 took 14524 s on 16 CPU cores (AMD EPYC).
In our DFT code, on that code's own k-mesh, r²SCAN without rVV10 gives a gap of 2.19 eV and the hybrid with 16.2% exact exchange 3.39 eV. That share is 1/ε∞, with ε∞ = 6.17 from r²SCAN's linear response for F3-1, since this one's own ε∞ wasn't calculated. Adding the shift gives 3.36 eV.
